# Growing a film: the amorphous limit and substrates: LiInAgAuI6, polymorph F1

The nominal charges in LiInAgAuI6 are Li +1, In +3, Ag +1, Au +1 and I -1.

Five copies of S1, of 100 atoms each, were melted in the learned potential at 1600 K, which is superheated and no melting point, and held there for 8 ps. Each liquid was relaxed as it stood, and also cooled from 1200 to 320 K at 27.5 K/ps and then relaxed.

To melt it, the crystal was expanded and heated in steps. The slowest element's mean square displacement in each step, as the median of the five, and then in each held liquid over its second half:
```
1200 K  1.64 Å²
1600 K  4.92 Å²
in the liquids: 11.0 9.4 12.5 8.9 8.9 Å²
```

Energies in meV/atom at 0 K. Strongest Bragg peak (S1 has 0.96; above 0.5 not counted as a glass). Share of the nominal anions bonded to another one.
```
melt  quench   E - E(S1)  V/V(S1)  Bragg peak  paired anions
   1  at once      +77.3     1.08        0.36           0.00
   2  at once      +91.6     1.10        0.27           0.05
   3  at once      +76.5     1.09        0.25           0.00
   4  at once      +70.0     1.05        0.34           0.00
   5  at once      +68.2     1.09        0.23           0.00
   1  cooled       +55.9     1.11        0.21           0.00
   2  cooled       +81.3     1.08        0.19           0.03
   3  cooled       +52.3     1.08        0.20           0.00
   4  cooled       +54.1     1.07        0.29           0.00
   5  cooled       +57.0     1.06        0.23           0.00
at once: 5 glasses, lowest +68.2, mean +76.7, standard deviation 9.2
cooled: 5 glasses, lowest +52.3, mean +60.1, standard deviation 12.0
```

The samples are small and were cooled in picoseconds, so a real amorphous film would lie lower, and the limit is an upper bound. The standard deviation is between melts, and leaves out the error of the potential. Only lattices were compared, with nothing calculated of the interface or of reactions at it. Matches in large cells often arise by chance.

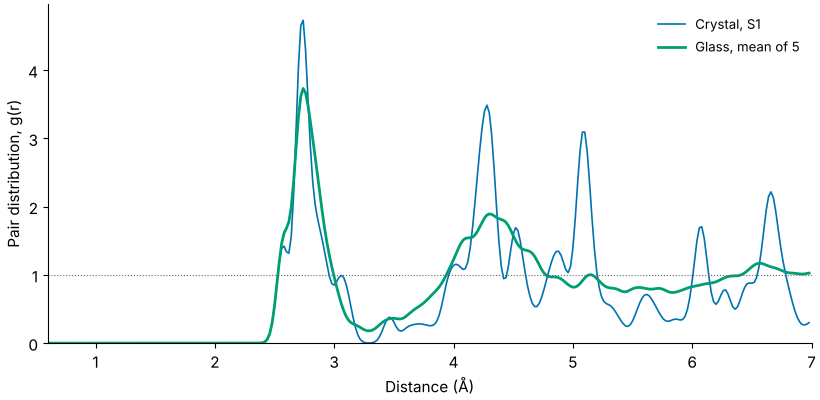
The pair distribution of all atoms in S1 and in the cooled glasses, broadened by 0.05 Å.

Each close polymorph's matches follow. Planes are indexed in the conventional cell on the first line, and a positive strain stretches the film.

```
F1: P1, a b c 6.016 7.699 17.568, angles 83.3 80.2 67.7, from DFT, at this ordering's positions with shared sites taken as one
substrate  face        film plane  cells, film:substrate  area (Å²)  film's strains (%)
MgO        (0 0 1)     (0 1 0)                      1:12      105.2  +2.61 -1.58
TiO2       (1 1 0)     (0 1 -1)                      1:6      114.8  +1.87 -1.90
MgF2       (1 1 0)     (0 1 -1)                      1:6      118.1  +2.18 +0.69
BaF2       (0 0 1)     (0 1 1)                       1:6      114.1  +2.52 +0.83
substrates that match: 4 of 29
```

```
S102: P1, a b c 5.291 8.173 18.409, angles 93.2 98.1 108.1, from DFT
substrate  face        film plane  cells, film:substrate  area (Å²)  film's strains (%)
SiC        (0 0 0 1)   (0 0 1)                       1:5       40.9  +0.86 -1.29
AlN        (0 0 0 1)   (0 0 1)                       1:5       41.7  +1.76 -0.40
CaF2       (1 1 0)     (0 0 1)                       2:4       82.9  +2.42 -1.56
Si         (1 1 0)     (0 0 1)                       2:4       83.5  +2.83 -1.17
GaP        (1 1 0)     (0 0 1)                       2:4       83.7  +2.91 -1.08
LaAlO3     (0 0 0 1)   (0 1 -1)                      1:4       99.2  +1.18 -2.64
substrates that match: 6 of 29
```

```
S97: P1, a b c 5.990 19.326 21.641, angles 115.8 97.1 90.5, from DFT
substrate  face        film plane  cells, film:substrate  area (Å²)  film's strains (%)
MgF2       (1 1 0)     (0 0 1)                       1:6      118.1  +1.48 +0.57
TiO2       (1 1 0)     (0 0 1)                       1:6      114.8  +0.69 -1.55
substrates that match: 2 of 29
```

```
F2: Cm, a b c 14.063 19.173 6.060, angles 90.0 114.4 90.0, from DFT, at this ordering's positions with shared sites taken as one
substrate  face        film plane  cells, film:substrate  area (Å²)  film's strains (%)
MgO        (0 0 1)     (1 1 0)                       1:8       70.1  +2.78 -2.34
MgF2       (1 1 0)     (0 1 0)                       1:4       78.8  +1.97 -0.44
TiO2       (1 1 0)     (0 1 0)                       1:4       76.5  +1.45 -2.80
BaF2       (1 1 0)     (0 1 0)                       1:3       80.6  +2.94 +0.99
KCl        (0 0 1)     (0 1 0)                       1:4       77.6  +2.99 -2.83
substrates that match: 5 of 29
```

```
F3: P1, a b c 5.976 7.704 34.886, angles 93.2 90.3 112.0, from DFT, at this ordering's positions with shared sites taken as one
substrates that match: 0 of 29
```

```
S79: P1, a b c 6.036 7.687 35.058, angles 94.2 90.0 113.0, from DFT
substrates that match: 0 of 29
```

```
S96: P1, a b c 5.939 7.782 34.937, angles 94.3 90.1 111.7, from DFT
substrate  face        film plane  cells, film:substrate  area (Å²)  film's strains (%)
SrTiO3     (1 1 0)     (0 0 1)                       2:4       85.9  +2.36 -2.25
MgO        (0 0 1)     (0 0 1)                      2:10       87.6  +2.51 -0.43
substrates that match: 2 of 29
```

```
S101: P-1, a b c 5.910 7.725 17.811, angles 83.3 81.0 68.5, from DFT
substrate  face        film plane  cells, film:substrate  area (Å²)  film's strains (%)
SrTiO3     (1 1 0)     (0 0 1)                       2:4       85.9  +2.71 -1.57
GaP        (1 1 0)     (0 0 1)                       2:4       83.7  +1.36 -2.86
Si         (1 1 0)     (0 0 1)                       2:4       83.5  +1.28 -2.94
MgO        (0 0 1)     (0 1 0)                      1:12      105.2  +1.22 -0.08
TiO2       (1 1 0)     (0 1 -1)                      1:6      114.8  +0.77 -0.85
MgF2       (1 1 0)     (0 1 -1)                      1:6      118.1  +2.81 +0.05
substrates that match: 6 of 29
```

Those substrates' conventional cells, in Å, as relaxed in r²SCAN+rVV10:
```
MgO      Fm-3m     4.187 4.187 4.187
TiO2     P4_2/mnm  4.583 4.583 2.951
MgF2     P4_2/mnm  4.595 4.595 3.030
BaF2     Fm-3m     6.166 6.166 6.166
SiC      P6_3mc    3.074 3.074 10.063
AlN      P6_3mc    3.101 3.101 4.969
CaF2     Fm-3m     5.413 5.413 5.413
Si       Fd-3m     5.434 5.434 5.434
GaP      F-43m     5.439 5.439 5.439
LaAlO3   R-3c      5.351 5.351 13.075
KCl      Fm-3m     6.230 6.230 6.230
SrTiO3   Pm-3m     3.897 3.897 3.897
```
